# Photoelasticity: Tb2H5Cl, polymorph S1

The nominal charges in Tb2H5Cl are Tb +3, H -1 and Cl -1.

The modes are from r²SCAN+rVV10, and the response to a field from r²SCAN, in our DFT code. The log of the vibrations tells of the 4f electrons.

A strain changes the refractive indices. The photoelastic tensor p is the slope of the inverse of ε∞ against the strain.

The relaxed cell was strained in each of the six ways, in both senses, with the atoms held at their fractional places. The stress in GPa, positive in tension, and the forces in eV/Å are from r²SCAN+rVV10 on a mesh of 6×6×2 k-points. ε∞ is from r²SCAN on a mesh of 5×5×2. That was only the starting mesh: at a gap of 0.75 eV our DFT code was left to choose the final one, which needn't settle ε∞ itself, and a finer start needn't end on a finer mesh. Shears are engineering strains, and tensors are listed as xx, yy, zz, yz, xz and xy. Our DFT code returned:

```
strain xx +1%
stress 1.8245 0.4538 0.3053 -0.0006 -0.0635 0.0001
ε∞ 6.050195 5.995340 4.447982 0.000541 0.003389 -0.001987
H1 0.03354 0.00218 0.00915
H2 -0.00536 0.00477 0.00685
H3 -0.00261 -0.00093 -0.00388
H4 -0.03285 -0.00011 0.01707
H5 0.00877 -0.00084 0.00310
H6 -0.00932 0.00248 -0.00120
H7 0.00136 -0.00130 0.00332
H8 0.03265 -0.00024 -0.00589
H9 -0.00341 -0.00173 -0.00080
H10 -0.02601 0.00151 0.01193
H11 0.03285 0.00011 -0.01707
H12 0.00932 -0.00248 0.00120
H13 -0.00136 0.00130 -0.00332
H14 -0.03354 -0.00218 -0.00915
H15 0.00341 0.00173 0.00080
H16 0.00536 -0.00477 -0.00685
H17 0.00261 0.00093 0.00388
H18 0.02601 -0.00151 -0.01193
H19 -0.00877 0.00084 -0.00310
H20 -0.03265 0.00024 0.00589
H21 0.03419 -0.00203 0.01258
H22 -0.01480 -0.00304 0.00792
H23 0.00766 -0.00034 -0.00182
H24 -0.03419 0.00203 -0.01258
H25 0.00142 -0.00124 0.00041
H26 0.01480 0.00304 -0.00792
H27 -0.00766 0.00034 0.00182
H28 0.02618 0.00169 -0.01175
H29 -0.00142 0.00124 -0.00041
H30 -0.02618 -0.00169 0.01175
Cl1 -0.00689 0.00387 0.04274
Cl2 0.00690 0.00405 -0.04275
Cl3 -0.00690 -0.00405 0.04275
Cl4 0.00689 -0.00387 -0.04274
Cl5 -0.01406 -0.00004 0.04920
Cl6 0.01406 0.00004 -0.04920
Tb1 -0.02245 -0.00412 -0.01579
Tb2 -0.04379 -0.00037 -0.02289
Tb3 0.01491 0.00384 0.01239
Tb4 0.03459 -0.00661 0.00698
Tb5 -0.03459 0.00661 -0.00698
Tb6 -0.01491 -0.00384 -0.01239
Tb7 0.04379 0.00037 0.02289
Tb8 0.02245 0.00412 0.01579
Tb9 -0.05667 -0.00256 0.02242
Tb10 -0.01766 0.00442 -0.01243
Tb11 0.01766 -0.00442 0.01243
Tb12 0.05667 0.00256 -0.02242

strain xx -1%
stress -1.8973 -0.3955 -0.2713 0.0008 0.0726 0.0000
ε∞ 6.040727 6.093129 4.487433 0.000409 -0.002499 -0.002153
H1 -0.04086 -0.00230 -0.00963
H2 0.00742 -0.00374 -0.00827
H3 0.00468 0.00039 0.00569
H4 0.03984 0.00017 -0.01717
H5 -0.01107 0.00071 -0.00505
H6 0.00687 -0.00184 0.00184
H7 -0.00384 0.00050 -0.00512
H8 -0.04062 0.00018 0.00581
H9 0.00610 0.00128 0.00245
H10 0.03266 -0.00157 -0.01305
H11 -0.03984 -0.00017 0.01717
H12 -0.00687 0.00184 -0.00184
H13 0.00384 -0.00050 0.00512
H14 0.04086 0.00230 0.00963
H15 -0.00610 -0.00128 -0.00245
H16 -0.00742 0.00374 0.00827
H17 -0.00468 -0.00039 -0.00569
H18 -0.03266 0.00157 0.01305
H19 0.01107 -0.00071 0.00505
H20 0.04062 -0.00018 -0.00581
H21 -0.04113 0.00211 -0.01248
H22 0.01630 0.00235 -0.00988
H23 -0.00508 0.00001 0.00332
H24 0.04113 -0.00211 0.01248
H25 -0.00456 0.00100 -0.00204
H26 -0.01630 -0.00235 0.00988
H27 0.00508 -0.00001 -0.00332
H28 -0.03290 -0.00182 0.01216
H29 0.00456 -0.00100 0.00204
H30 0.03290 0.00182 -0.01216
Cl1 0.00987 -0.00380 -0.04043
Cl2 -0.00968 -0.00368 0.04038
Cl3 0.00968 0.00368 -0.04038
Cl4 -0.00987 0.00380 0.04043
Cl5 0.01639 -0.00004 -0.04719
Cl6 -0.01639 0.00004 0.04719
Tb1 0.02554 0.00326 0.01862
Tb2 0.04703 -0.00011 0.02515
Tb3 -0.01736 -0.00409 -0.01341
Tb4 -0.03772 0.00509 -0.00884
Tb5 0.03772 -0.00509 0.00884
Tb6 0.01736 0.00409 0.01341
Tb7 -0.04703 0.00011 -0.02515
Tb8 -0.02554 -0.00326 -0.01862
Tb9 0.05800 0.00206 -0.02518
Tb10 0.01890 -0.00367 0.01340
Tb11 -0.01890 0.00367 -0.01340
Tb12 -0.05800 -0.00206 0.02518

strain yy +1%
stress 0.4454 1.8327 0.3053 0.0009 0.0657 0.0000
ε∞ 5.997534 6.048132 4.447643 0.000371 -0.002497 -0.001644
H1 -0.03518 -0.00224 0.00914
H2 0.00360 0.01429 0.00395
H3 -0.00146 -0.00541 -0.00207
H4 0.03444 0.00011 0.01706
H5 -0.00366 -0.00098 -0.00023
H6 -0.00818 0.00539 -0.00952
H7 0.00090 -0.00610 0.00265
H8 -0.03461 0.00018 -0.00590
H9 0.00548 -0.00439 -0.00208
H10 0.02754 -0.00150 0.01192
H11 -0.03444 -0.00011 -0.01706
H12 0.00818 -0.00539 0.00952
H13 -0.00090 0.00610 -0.00265
H14 0.03518 0.00224 -0.00914
H15 -0.00548 0.00439 0.00208
H16 -0.00360 -0.01429 -0.00395
H17 0.00146 0.00541 0.00207
H18 -0.02754 0.00150 -0.01192
H19 0.00366 0.00098 0.00023
H20 0.03461 -0.00018 0.00590
H21 -0.03569 0.00198 0.01257
H22 -0.00015 -0.00850 0.00249
H23 0.00053 -0.00079 -0.00427
H24 0.03569 -0.00198 -0.01257
H25 -0.00680 -0.00302 0.00244
H26 0.00015 0.00850 -0.00249
H27 -0.00053 0.00079 0.00427
H28 -0.02774 -0.00171 -0.01174
H29 0.00680 0.00302 -0.00244
H30 0.02774 0.00171 0.01174
Cl1 0.01200 0.00408 0.04731
Cl2 -0.01189 0.00424 -0.04735
Cl3 0.01189 -0.00424 0.04735
Cl4 -0.01200 -0.00408 -0.04731
Cl5 0.00494 -0.00011 0.04011
Cl6 -0.00494 0.00011 -0.04011
Tb1 0.04389 -0.01244 0.01633
Tb2 0.02141 -0.00144 -0.00864
Tb3 -0.02947 0.01463 0.01956
Tb4 -0.03971 -0.01973 -0.00722
Tb5 0.03971 0.01973 0.00722
Tb6 0.02947 -0.01463 -0.01956
Tb7 -0.02141 0.00144 0.00864
Tb8 -0.04389 0.01244 -0.01633
Tb9 0.03217 -0.00704 -0.02386
Tb10 0.02863 0.01639 -0.01959
Tb11 -0.02863 -0.01639 0.01959
Tb12 -0.03217 0.00704 0.02386

strain yy -1%
stress -0.4044 -1.8881 -0.2713 -0.0009 -0.0707 0.0001
ε∞ 6.095802 6.038165 4.487521 0.000358 0.003400 -0.002579
H1 0.03914 0.00226 -0.00961
H2 -0.00498 -0.01342 -0.00491
H3 -0.00004 0.00505 0.00365
H4 -0.03813 -0.00012 -0.01716
H5 0.00501 0.00079 -0.00130
H6 0.00907 -0.00480 0.01143
H7 0.00019 0.00549 -0.00420
H8 0.03871 -0.00026 0.00582
H9 -0.00667 0.00381 0.00389
H10 -0.03098 0.00153 -0.01304
H11 0.03813 0.00012 0.01716
H12 -0.00907 0.00480 -0.01143
H13 -0.00019 -0.00549 0.00420
H14 -0.03914 -0.00226 0.00961
H15 0.00667 -0.00381 -0.00389
H16 0.00498 0.01342 0.00491
H17 0.00004 -0.00505 -0.00365
H18 0.03098 -0.00153 0.01304
H19 -0.00501 -0.00079 0.00130
H20 -0.03871 0.00026 -0.00582
H21 0.03955 -0.00214 -0.01246
H22 -0.00194 0.00783 -0.00363
H23 -0.00121 0.00045 0.00624
H24 -0.03955 0.00214 0.01246
H25 0.00759 0.00262 -0.00433
H26 0.00194 -0.00783 0.00363
H27 0.00121 -0.00045 -0.00624
H28 0.03120 0.00168 0.01215
H29 -0.00759 -0.00262 0.00433
H30 -0.03120 -0.00168 -0.01215
Cl1 -0.01373 -0.00399 -0.04523
Cl2 0.01381 -0.00386 0.04522
Cl3 -0.01381 0.00386 -0.04522
Cl4 0.01373 0.00399 0.04523
Cl5 -0.00724 0.00004 -0.03763
Cl6 0.00724 -0.00004 0.03763
Tb1 -0.04383 0.01198 -0.01629
Tb2 -0.02196 0.00101 0.00980
Tb3 0.02887 -0.01592 -0.02116
Tb4 0.04018 0.01891 0.00682
Tb5 -0.04018 -0.01891 -0.00682
Tb6 -0.02887 0.01592 0.02116
Tb7 0.02196 -0.00101 -0.00980
Tb8 0.04383 -0.01198 0.01629
Tb9 -0.03511 0.00688 0.02534
Tb10 -0.02933 -0.01673 0.02109
Tb11 0.02933 0.01673 -0.02109
Tb12 0.03511 -0.00688 -0.02534

strain zz +1%
stress 0.3176 0.3182 1.6002 0.0000 0.0002 0.0001
ε∞ 6.012258 6.009765 4.449472 0.000378 0.000363 -0.002039
H1 -0.00002 -0.00003 0.00546
H2 -0.00051 0.00347 -0.01674
H3 -0.00090 -0.00360 0.01345
H4 0.00007 0.00003 0.00632
H5 0.00495 -0.00067 -0.01681
H6 -0.00319 0.00147 0.01681
H7 0.00250 -0.00267 -0.01344
H8 -0.00001 -0.00004 -0.00421
H9 0.00205 -0.00471 0.01681
H10 0.00002 0.00000 0.01810
H11 -0.00007 -0.00003 -0.00632
H12 0.00319 -0.00147 -0.01681
H13 -0.00250 0.00267 0.01344
H14 0.00002 0.00003 -0.00546
H15 -0.00205 0.00471 -0.01681
H16 0.00051 -0.00347 0.01674
H17 0.00090 0.00360 -0.01345
H18 -0.00002 0.00000 -0.01810
H19 -0.00495 0.00067 0.01681
H20 0.00001 0.00004 0.00421
H21 -0.00002 0.00000 0.01136
H22 -0.00300 -0.00216 -0.01689
H23 0.00366 0.00087 0.01344
H24 0.00002 0.00000 -0.01136
H25 -0.00330 -0.00401 -0.01682
H26 0.00300 0.00216 0.01689
H27 -0.00366 -0.00087 -0.01344
H28 -0.00002 -0.00004 -0.01832
H29 0.00330 0.00401 0.01682
H30 0.00002 0.00004 0.01832
Cl1 -0.00061 -0.00102 0.13339
Cl2 0.00066 -0.00090 -0.13342
Cl3 -0.00066 0.00090 0.13342
Cl4 0.00061 0.00102 -0.13339
Cl5 0.00106 -0.00008 0.13467
Cl6 -0.00106 0.00008 -0.13467
Tb1 -0.00436 -0.00369 -0.00201
Tb2 0.00980 0.00021 0.00399
Tb3 0.00476 -0.00857 -0.00403
Tb4 -0.00562 0.00191 0.00203
Tb5 0.00562 -0.00191 -0.00203
Tb6 -0.00476 0.00857 0.00403
Tb7 -0.00980 -0.00021 -0.00399
Tb8 0.00436 0.00369 0.00201
Tb9 -0.00114 0.00566 -0.00242
Tb10 -0.00464 -0.00852 0.00397
Tb11 0.00464 0.00852 -0.00397
Tb12 0.00114 -0.00566 0.00242

strain zz -1%
stress -0.2584 -0.2579 -1.6734 0.0002 0.0003 0.0000
ε∞ 6.078791 6.076019 4.486008 0.000403 0.000432 -0.002203
H1 -0.00003 -0.00004 -0.00522
H2 -0.00007 -0.00187 0.02254
H3 0.00044 0.00314 -0.01847
H4 0.00005 0.00000 -0.00485
H5 -0.00452 0.00043 0.02188
H6 0.00167 -0.00079 -0.02247
H7 -0.00267 0.00184 0.01848
H8 0.00000 -0.00003 0.00345
H9 -0.00172 0.00403 -0.02191
H10 0.00002 -0.00002 -0.01842
H11 -0.00005 0.00000 0.00485
H12 -0.00167 0.00079 0.02247
H13 0.00267 -0.00184 -0.01848
H14 0.00003 0.00004 0.00522
H15 0.00172 -0.00403 0.02191
H16 0.00007 0.00187 -0.02254
H17 -0.00044 -0.00314 0.01847
H18 -0.00002 0.00002 0.01842
H19 0.00452 -0.00043 -0.02188
H20 0.00000 0.00003 -0.00345
H21 -0.00003 -0.00002 -0.01070
H22 0.00140 0.00090 0.02237
H23 -0.00287 -0.00132 -0.01840
H24 0.00003 0.00002 0.01070
H25 0.00238 0.00360 0.02190
H26 -0.00140 -0.00090 -0.02237
H27 0.00287 0.00132 0.01840
H28 -0.00002 -0.00004 0.01799
H29 -0.00238 -0.00360 -0.02190
H30 0.00002 0.00004 -0.01799
Cl1 0.00084 0.00137 -0.13167
Cl2 -0.00069 0.00155 0.13166
Cl3 0.00069 -0.00155 -0.13166
Cl4 -0.00084 -0.00137 0.13167
Cl5 -0.00172 0.00000 -0.13311
Cl6 0.00172 0.00000 0.13311
Tb1 0.00691 0.00257 0.00263
Tb2 -0.01103 -0.00068 -0.01056
Tb3 -0.00648 0.00910 0.01050
Tb4 0.00542 -0.00471 -0.00260
Tb5 -0.00542 0.00471 0.00260
Tb6 0.00648 -0.00910 -0.01050
Tb7 0.01103 0.00068 0.01056
Tb8 -0.00691 -0.00257 -0.00263
Tb9 -0.00137 -0.00716 0.00260
Tb10 0.00503 0.01007 -0.01054
Tb11 -0.00503 -0.01007 0.01054
Tb12 0.00137 0.00716 -0.00260

strain yz +2%
stress 0.0251 0.0039 0.0024 0.8914 -0.0027 0.1366
ε∞ 6.044312 6.043159 4.468203 0.006473 0.000324 -0.020558
H1 0.00199 0.02599 0.00036
H2 0.01443 0.00091 0.00395
H3 0.00717 -0.00244 -0.00084
H4 0.00073 0.04763 0.00099
H5 0.00057 -0.00849 -0.00089
H6 0.00387 -0.02083 0.00257
H7 0.00708 0.00248 -0.00437
H8 -0.00127 -0.01366 0.00057
H9 0.00815 -0.00466 0.00381
H10 -0.00060 0.03674 -0.00027
H11 -0.00073 -0.04763 -0.00099
H12 -0.00387 0.02083 -0.00257
H13 -0.00708 -0.00248 0.00437
H14 -0.00199 -0.02599 -0.00036
H15 -0.00815 0.00466 -0.00381
H16 -0.01443 -0.00091 -0.00395
H17 -0.00717 0.00244 0.00084
H18 0.00060 -0.03674 0.00027
H19 -0.00057 0.00849 0.00089
H20 0.00127 0.01366 -0.00057
H21 -0.00025 0.03592 0.00117
H22 -0.01151 -0.00431 -0.00499
H23 -0.00118 -0.01535 -0.00002
H24 0.00025 -0.03592 -0.00117
H25 0.00800 0.00681 0.00072
H26 0.01151 0.00431 0.00499
H27 0.00118 0.01535 0.00002
H28 -0.00103 -0.03482 -0.00030
H29 -0.00800 -0.00681 -0.00072
H30 0.00103 0.03482 0.00030
Cl1 0.00715 0.11131 -0.00601
Cl2 0.01151 -0.11068 0.00174
Cl3 -0.01151 0.11068 -0.00174
Cl4 -0.00715 -0.11131 0.00601
Cl5 -0.00225 0.09488 -0.00411
Cl6 0.00225 -0.09488 0.00411
Tb1 -0.03750 0.02847 -0.01966
Tb2 0.00485 0.00741 0.00356
Tb3 -0.02601 0.02840 -0.02095
Tb4 -0.05629 -0.00531 -0.01460
Tb5 0.05629 0.00531 0.01460
Tb6 0.02601 -0.02840 0.02095
Tb7 -0.00485 -0.00741 -0.00356
Tb8 0.03750 -0.02847 0.01966
Tb9 -0.01144 -0.06486 0.00595
Tb10 -0.01680 -0.02726 -0.00830
Tb11 0.01680 0.02726 0.00830
Tb12 0.01144 0.06486 -0.00595

strain yz -2%
stress 0.0279 0.0004 0.0028 -0.8914 -0.0028 -0.1365
ε∞ 6.045200 6.042543 4.467563 -0.005679 0.000376 0.016327
H1 -0.00256 -0.02592 0.00035
H2 -0.01561 -0.00188 -0.00607
H3 -0.00790 0.00338 0.00303
H4 -0.00128 -0.04757 0.00097
H5 -0.00036 0.00843 -0.00159
H6 -0.00229 0.02088 0.00045
H7 -0.00678 -0.00181 0.00214
H8 -0.00103 0.01360 0.00058
H9 -0.00933 0.00560 -0.00105
H10 0.00106 -0.03661 -0.00011
H11 0.00128 0.04757 -0.00097
H12 0.00229 -0.02088 -0.00045
H13 0.00678 0.00181 -0.00214
H14 0.00256 0.02592 -0.00035
H15 0.00933 -0.00560 0.00105
H16 0.01561 0.00188 0.00607
H17 0.00790 -0.00338 -0.00303
H18 -0.00106 0.03661 0.00011
H19 0.00036 -0.00843 0.00159
H20 0.00103 -0.01360 -0.00058
H21 0.00043 -0.03602 0.00115
H22 0.01025 0.00483 0.00284
H23 -0.00044 0.01502 0.00266
H24 -0.00043 0.03602 -0.00115
H25 -0.00720 -0.00584 -0.00349
H26 -0.01025 -0.00483 -0.00284
H27 0.00044 -0.01502 -0.00266
H28 0.00052 0.03486 -0.00012
H29 0.00720 0.00584 0.00349
H30 -0.00052 -0.03486 0.00012
Cl1 -0.01128 -0.11112 -0.00226
Cl2 -0.00715 0.11120 0.00646
Cl3 0.00715 -0.11120 -0.00646
Cl4 0.01128 0.11112 0.00226
Cl5 -0.00258 -0.09493 -0.00309
Cl6 0.00258 0.09493 0.00309
Tb1 0.04481 -0.02782 0.02006
Tb2 0.00427 -0.00790 0.00687
Tb3 0.01561 -0.02842 0.00991
Tb4 0.04966 0.00538 0.01336
Tb5 -0.04966 -0.00538 -0.01336
Tb6 -0.01561 0.02842 -0.00991
Tb7 -0.00427 0.00790 -0.00687
Tb8 -0.04481 0.02782 -0.02006
Tb9 0.01629 0.06457 -0.00577
Tb10 0.02579 0.02824 0.01939
Tb11 -0.02579 -0.02824 -0.01939
Tb12 -0.01629 -0.06457 0.00577

strain xz +2%
stress -0.1347 0.1634 0.0023 0.0002 0.8947 -0.0013
ε∞ 6.063420 6.023464 4.468164 0.000363 0.006347 -0.002501
H1 0.02622 -0.00241 0.00037
H2 0.01101 0.01415 -0.00285
H3 -0.00976 0.00771 -0.00142
H4 0.04797 -0.00097 0.00101
H5 0.00930 0.00086 -0.00403
H6 0.00900 0.00382 -0.00423
H7 0.01030 0.00730 -0.00083
H8 -0.01236 0.00005 0.00066
H9 0.00345 0.00851 0.00024
H10 0.03653 0.00089 -0.00012
H11 -0.04797 0.00097 -0.00101
H12 -0.00900 -0.00382 0.00423
H13 -0.01030 -0.00730 0.00083
H14 -0.02622 0.00241 -0.00037
H15 -0.00345 -0.00851 -0.00024
H16 -0.01101 -0.01415 0.00285
H17 0.00976 -0.00771 0.00142
H18 -0.03653 -0.00089 0.00012
H19 -0.00930 -0.00086 0.00403
H20 0.01236 -0.00005 -0.00066
H21 0.03585 0.00033 0.00117
H22 0.01702 -0.01146 -0.00503
H23 0.00160 -0.00069 0.00408
H24 -0.03585 -0.00033 -0.00117
H25 -0.00477 0.00835 0.00034
H26 -0.01702 0.01146 0.00503
H27 -0.00160 0.00069 -0.00408
H28 -0.03467 0.00076 -0.00029
H29 0.00477 -0.00835 -0.00034
H30 0.03467 -0.00076 0.00029
Cl1 0.10252 0.00919 -0.00549
Cl2 -0.10264 0.00949 0.00461
Cl3 0.10264 -0.00949 -0.00461
Cl4 -0.10252 -0.00919 0.00549
Cl5 0.11800 0.00013 -0.00194
Cl6 -0.11800 -0.00013 0.00194
Tb1 -0.05202 -0.04004 0.00530
Tb2 -0.04480 0.00018 0.02187
Tb3 0.00785 -0.02117 0.00110
Tb4 0.02938 -0.05497 -0.01509
Tb5 -0.02938 0.05497 0.01509
Tb6 -0.00785 0.02117 -0.00110
Tb7 0.04480 -0.00018 -0.02187
Tb8 0.05202 0.04004 -0.00530
Tb9 0.04091 -0.01274 -0.01915
Tb10 -0.00914 -0.02083 -0.00408
Tb11 0.00914 0.02083 0.00408
Tb12 -0.04091 0.01274 0.01915

strain xz -2%
stress 0.1379 -0.1093 0.0028 0.0001 -0.8881 0.0014
ε∞ 6.026280 6.060957 4.467678 0.000441 -0.005936 -0.001693
H1 -0.02574 0.00221 0.00035
H2 -0.00980 -0.01447 0.00042
H3 0.01127 -0.00705 0.00392
H4 -0.04720 0.00097 0.00095
H5 -0.01161 -0.00095 0.00114
H6 -0.00912 -0.00373 0.00604
H7 -0.01226 -0.00688 -0.00158
H8 0.01464 -0.00012 0.00049
H9 -0.00281 -0.00808 0.00229
H10 -0.03691 -0.00103 -0.00026
H11 0.04720 -0.00097 -0.00095
H12 0.00912 0.00373 -0.00604
H13 0.01226 0.00688 0.00158
H14 0.02574 -0.00221 -0.00035
H15 0.00281 0.00808 -0.00229
H16 0.00980 0.01447 -0.00042
H17 -0.01127 0.00705 -0.00392
H18 0.03691 0.00103 0.00026
H19 0.01161 0.00095 -0.00114
H20 -0.01464 0.00012 -0.00049
H21 -0.03613 -0.00028 0.00115
H22 -0.01565 0.01169 0.00200
H23 -0.00141 0.00036 -0.00194
H24 0.03613 0.00028 -0.00115
H25 0.00388 -0.00774 -0.00291
H26 0.01565 -0.01169 -0.00200
H27 0.00141 -0.00036 0.00194
H28 0.03510 -0.00095 -0.00014
H29 -0.00388 0.00774 0.00291
H30 -0.03510 0.00095 0.00014
Cl1 -0.09804 -0.00898 -0.00201
Cl2 0.09842 -0.00898 0.00284
Cl3 -0.09842 0.00898 -0.00284
Cl4 0.09804 0.00898 0.00201
Cl5 -0.11414 -0.00018 -0.00675
Cl6 0.11414 0.00018 0.00675
Tb1 0.04603 0.03942 -0.00415
Tb2 0.03504 -0.00071 -0.01067
Tb3 0.00003 0.02072 -0.01188
Tb4 -0.02307 0.05371 0.01488
Tb5 0.02307 -0.05371 -0.01488
Tb6 -0.00003 -0.02072 0.01188
Tb7 -0.03504 0.00071 0.01067
Tb8 -0.04603 -0.03942 0.00415
Tb9 -0.04695 0.01217 0.01961
Tb10 -0.00007 0.02143 0.01462
Tb11 0.00007 -0.02143 -0.01462
Tb12 0.04695 -0.01217 -0.01961

strain xy +2%
stress 0.0058 -0.0263 0.0172 0.1364 -0.0039 1.4351
ε∞ 6.048445 6.046264 4.467635 -0.005552 0.000166 0.052079
H1 0.00774 -0.07438 -0.00051
H2 0.00754 0.00766 0.00780
H3 -0.00572 -0.00330 0.00302
H4 -0.00328 0.07260 -0.00058
H5 0.00093 -0.00934 -0.00056
H6 0.00384 -0.01774 0.00246
H7 -0.00393 0.00241 0.00164
H8 0.00345 -0.07340 0.00015
H9 -0.00283 0.01247 0.00420
H10 -0.00002 0.05853 -0.00102
H11 0.00328 -0.07260 0.00058
H12 -0.00384 0.01774 -0.00246
H13 0.00393 -0.00241 -0.00164
H14 -0.00774 0.07438 0.00051
H15 0.00283 -0.01247 -0.00420
H16 -0.00754 -0.00766 -0.00780
H17 0.00572 0.00330 -0.00302
H18 0.00002 -0.05853 0.00102
H19 -0.00093 0.00934 0.00056
H20 -0.00345 0.07340 -0.00015
H21 -0.00121 -0.07524 -0.00034
H22 -0.00820 0.00206 -0.00776
H23 -0.00067 0.00524 0.00176
H24 0.00121 0.07524 0.00034
H25 -0.00178 -0.01338 0.00181
H26 0.00820 -0.00206 0.00776
H27 0.00067 -0.00524 -0.00176
H28 0.00666 -0.05898 0.00068
H29 0.00178 0.01338 -0.00181
H30 -0.00666 0.05898 -0.00068
Cl1 -0.00061 0.02159 0.00888
Cl2 0.00142 -0.02119 0.00735
Cl3 -0.00142 0.02119 -0.00735
Cl4 0.00061 -0.02159 -0.00888
Cl5 -0.00114 0.02060 0.00068
Cl6 0.00114 -0.02060 -0.00068
Tb1 -0.00964 0.08828 -0.03743
Tb2 -0.00258 0.03915 -0.00025
Tb3 0.01240 -0.06199 -0.01431
Tb4 -0.01237 -0.08109 -0.04685
Tb5 0.01237 0.08109 0.04685
Tb6 -0.01240 0.06199 0.01431
Tb7 0.00258 -0.03915 0.00025
Tb8 0.00964 -0.08828 0.03743
Tb9 -0.00664 0.06564 -0.00862
Tb10 0.01071 0.05895 -0.01282
Tb11 -0.01071 -0.05895 0.01282
Tb12 0.00664 -0.06564 0.00862

strain xy -2%
stress 0.0058 -0.0261 0.0170 -0.1363 -0.0012 -1.4352
ε∞ 6.047831 6.045879 4.467640 0.006122 0.000185 -0.056219
H1 -0.00124 0.07427 -0.00047
H2 -0.01005 -0.00782 -0.00926
H3 0.00323 0.00320 -0.00098
H4 -0.00272 -0.07255 -0.00061
H5 0.00221 0.00917 -0.00149
H6 -0.00361 0.01803 -0.00066
H7 0.00602 -0.00269 -0.00367
H8 0.00429 0.07332 0.00019
H9 0.00131 -0.01285 -0.00228
H10 -0.00619 -0.05853 -0.00105
H11 0.00272 0.07255 0.00061
H12 0.00361 -0.01803 0.00066
H13 -0.00602 0.00269 0.00367
H14 0.00124 -0.07427 0.00047
H15 -0.00131 0.01285 0.00228
H16 0.01005 0.00782 0.00926
H17 -0.00323 -0.00320 0.00098
H18 0.00619 0.05853 0.00105
H19 -0.00221 -0.00917 0.00149
H20 -0.00429 -0.07332 -0.00019
H21 0.00712 0.07528 -0.00032
H22 0.00434 -0.00192 0.00618
H23 0.00003 -0.00550 0.00045
H24 -0.00712 -0.07528 0.00032
H25 0.00264 0.01324 -0.00373
H26 -0.00434 0.00192 -0.00618
H27 -0.00003 0.00550 -0.00045
H28 -0.00038 0.05891 0.00070
H29 -0.00264 -0.01324 0.00373
H30 0.00038 -0.05891 -0.00070
Cl1 -0.00132 -0.02122 -0.00740
Cl2 0.00073 0.02185 -0.00887
Cl3 -0.00073 -0.02185 0.00887
Cl4 0.00132 0.02122 0.00740
Cl5 -0.00096 -0.02067 0.00069
Cl6 0.00096 0.02067 -0.00069
Tb1 0.00774 -0.08934 0.03560
Tb2 -0.00025 -0.03953 -0.00029
Tb3 -0.01031 0.06042 0.01276
Tb4 0.01417 0.07994 0.04772
Tb5 -0.01417 -0.07994 -0.04772
Tb6 0.01031 -0.06042 -0.01276
Tb7 0.00025 0.03953 0.00029
Tb8 -0.00774 0.08934 -0.03560
Tb9 0.00311 -0.06554 0.01281
Tb10 -0.01406 -0.05961 0.01421
Tb11 0.01406 0.05961 -0.01421
Tb12 -0.00311 0.06554 -0.01281
```

For the strain xx, ε∞ xx has the slope (6.050195 − 6.040727)/0.02 = 0.4734. The slope of the inverse is −ε∞⁻¹ (slope) ε∞⁻¹. Here and for the indices, ε∞ is the unstrained one of the permittivity's run, from a mesh of 7×7×2, whose xx, yy, zz, yz, xz and xy are 6.0427, 6.0427, 4.4667, 0.0002, 0.0003, -0.0002. With the light's pairs xx, yy, zz, yz, xz and xy as rows and the strains as columns, and averaged over the symmetry, p with the atoms held is:

```
-0.013   0.135   0.091   0.001  -0.025   0.000
 0.134  -0.014   0.091   0.000   0.026   0.000
 0.099   0.100   0.092  -0.001  -0.001   0.000
 0.000   0.000   0.000  -0.011   0.000   0.011
-0.011   0.011   0.000   0.000  -0.011   0.000
 0.000  -0.001   0.000   0.025   0.001  -0.074
```

The strain's forces shift the atoms by the inverse of the force constants times those forces, and the Raman tensors turn the shifts into a further change of ε∞, 4π/V times their product. That adds:

```
 0.013   0.020   0.040   0.000   0.013   0.000
 0.019   0.014   0.041   0.001  -0.014   0.000
 0.075   0.076   0.385   0.000   0.000   0.000
-0.001   0.001   0.000  -0.003   0.001  -0.006
 0.006  -0.006   0.000  -0.001  -0.003  -0.001
 0.001   0.000   0.000  -0.014   0.000  -0.003
```

So the whole tensor is:

```
 0.000   0.154   0.132   0.001  -0.012  -0.001
 0.153   0.001   0.132   0.000   0.012   0.000
 0.174   0.175   0.477   0.000   0.000   0.000
-0.001   0.001   0.000  -0.014   0.001   0.005
-0.005   0.005   0.000  -0.001  -0.014  -0.001
 0.000  -0.001   0.000   0.012   0.000  -0.077
```

The strain yy was repeated from a mesh of 7×7×3, which returned these values of ε∞ for its two senses:

```
5.995999 6.049687 4.446346 0.000617 -0.002660 0.000057
6.094243 6.039268 4.486208 0.000577 0.003346 -0.000075
```

Its largest entry is p₃₃ = 0.477. The tests of the frequencies move the ions' part by up to 0.0006, and an error of 1% in every Raman tensor, half of the largest change that the finer mesh made in a tensor's square, by up to 0.0029. That repeat moves its column by up to 0.0011. In quadrature, and rounded up, that is ±0.004. The cutoff and the size of the strains weren't tested.

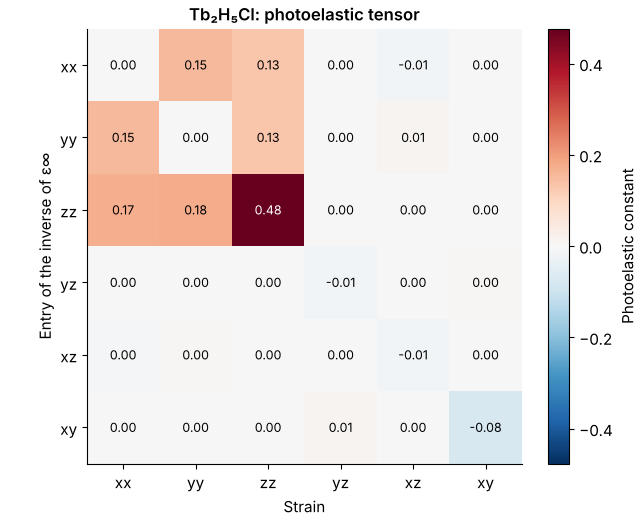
The photoelastic constants of polymorph S1 of Tb2H5Cl, with the atoms free: the change of each entry of the inverse of ε∞ for each strain.

The same stresses and forces give the elastic constants in GPa, with the atoms free:

```
168.1   44.4   10.5   -0.1   -2.7    0.0
 44.4  168.1   10.6    0.1    2.7    0.0
 10.5   10.6   62.3    0.0    0.0    0.0
 -0.1    0.1    0.0   15.3    0.0    2.7
 -2.7    2.7    0.0    0.0   15.3   -0.1
  0.0    0.0    0.0    2.7   -0.1   61.8
```

Their inverse gives the strains for a pressure of 1 GPa as -0.3980, -0.3969, -1.4692, 0.0004, 0.0003, 0.0001%. Through p, ε∞ then changes by 0.09298, 0.09306 and 0.16743 along x, y and z, and over 2n that is 0.01891, 0.01893 and 0.03961 in the index for each GPa.

Sound bends light in proportion to n⁶p²/ρv³. The density ρ is 6193 kg/m³, and the speed v of a compression along each axis, taken as √(C/ρ) with that axis's own constant, is 5210, 5210 and 3173 m/s. With the light's polarisation as rows and the sound's direction as columns, the figures in 10⁻¹⁵ s³/kg are:

```
  0.00    6.00   19.31
  5.91    0.00   19.38
  3.08    3.13  102.35
```

That leaves out the coupling to shear waves along an axis of low symmetry.

The error bars are numerical, and rounded up. They leave out the functional's own error, which is usually the larger, and all effects of temperature.

These are this log's own runs. The modes and the unstrained crystal's tensors are from those of the earlier logs, whose wall times name their builds.

```
Our DFT code, r²SCAN+rVV10, the stress and forces of a strained cell: 48 atoms (P-1 at rest), 6×6×2 k-points, 500 eV, 6 s (median of 12 runs) on one NVIDIA H100 GPU
Our DFT code, r²SCAN, ε∞ of a strained cell: 48 atoms (P-1 at rest), 5×5×2 k-points, 500 eV, 3.1 min (median of 12 runs) on one NVIDIA H100 GPU
Our DFT code, r²SCAN, ε∞ of a strained cell, from a finer mesh: 48 atoms (P-1 at rest), 7×7×3 k-points, 500 eV, 11.3 min (median of 2 runs) on one NVIDIA H100 GPU
```
